# Adsorption of small molecules: Ba3Ta4Ga13, polymorph F1-6

Ba3Ta4Ga13 is treated as an alloy, with no charges.

## Set-up

The slabs are cut from polymorph F1-6, as DFT relaxed it. Its indices are those of the surface energies.

The adsorption energy is E = E_both − E_slab − E_molecule, which is negative where the molecule binds. It bears on how the crystal takes to air, and on its use as a sensor or a catalyst.

The face is (−1 0 0), on its best cut. It is the upper side of the (100) slab, whose other side differs and isn't searched. It is in a slab of 80 atoms whose surface cell is 8.82 by 8.14 Å at 90.0°, with one molecule in it. The sites are searched in PET-MAD, an open machine-learned potential trained on r²SCAN, with the D3 dispersion correction added. In each try the molecule is turned at random, lowered at a random place until it touches, and relaxed together with 14 of the slab's atoms. Those over 4 Å under the top are held. Water is also started split, as OH and H. A molecule counts as split if its own bonds have changed. After each try the molecule is taken away and the face relaxed again. If that lies over 0.05 eV under the clean face, the molecule has also set off a change of the face, and E_slab is the changed face's energy. A try doesn't count if it gains over 6 eV, if it only swaps an H with the slab, or if the molecule or a piece of it ends over 4.5 Å from the slab.

## The search

PET-MAD returned −402.0316 eV for the clean slab, and the following for the molecules alone.

| Molecule | Energy (eV) | Bonds (Å) |
| --- | --- | --- |
| H₂O | −15.3019 | O–H 0.96, O–H 0.96 |
| CO₂ | −24.7570 | C–O 1.16, C–O 1.16 |
| CO | −16.0395 | O–C 1.13 |
| NH₃ | −20.7768 | N–H 1.01, N–H 1.01, N–H 1.01 |

### H₂O

The contacts are the shortest distance from each of the molecule's elements to the slab, and name the molecule's atom first. The height is its mean above the face's outermost atom.

| Started | Ended | Energy (eV) | E_slab (eV) | Adsorption energy (eV) | Its bonds (Å) | Closest contacts (Å) | Height (Å) | Face's largest move (Å) | Counts |
| --- | --- | --- | --- | --- | --- | --- | --- | --- | --- |
| split | split | −419.3400 | −402.0316 | −2.007 | O–H 0.96 | H–Ga 1.69, O–Ga 2.06 | 1.04 | 0.41 | yes |
| split | split | −419.3263 | −402.0316 | −1.993 | O–H 0.96 | H–Ga 1.68, O–Ga 2.07 | 1.07 | 0.37 | yes |
| split | split | −419.2656 | −402.0316 | −1.932 | O–H 0.96 | H–Ga 1.66, O–Ga 2.06 | 1.15 | 0.20 | yes |
| split | split | −419.2630 | −402.0316 | −1.929 | O–H 0.96 | H–Ga 1.66, O–Ga 2.06 | 1.15 | 0.21 | yes |
| split | split | −419.2624 | −402.0316 | −1.929 | O–H 0.96 | H–Ga 1.66, O–Ga 2.06 | 1.16 | 0.20 | yes |
| split | split | −419.1836 | −402.0316 | −1.850 | O–H 0.96 | H–Ga 1.67, O–Ba 2.54 | 1.15 | 0.27 | yes |
| split | split | −419.0620 | −402.0316 | −1.728 | O–H 0.96 | H–Ga 1.67, O–Ba 2.53 | 1.44 | 0.36 | yes |
| split | split | −418.7830 | −402.0316 | −1.449 | O–H 0.96 | H–Ga 1.72, O–Ga 2.05 | 0.66 | 0.46 | yes |
| split | split | −418.7301 | −402.0316 | −1.397 | O–H 0.96 | H–Ga 1.76, O–Ga 2.06 | 0.63 | 0.64 | yes |
| split | split | −418.7288 | −402.0316 | −1.395 | O–H 0.96 | H–Ga 1.76, O–Ga 2.06 | 0.64 | 0.52 | yes |
| split | split | −418.7282 | −402.0316 | −1.395 | O–H 0.96 | H–Ga 1.76, O–Ga 2.06 | 0.65 | 0.52 | yes |
| split | split | −418.5167 | −402.0316 | −1.183 | O–H 0.96 | H–Ga 1.68, O–Ga 2.06 | 0.84 | 0.64 | yes |
| split | split | −418.4949 | −402.0316 | −1.161 | O–H 0.97 | H–Ga 1.63, O–Ga 1.94 | 0.96 | 0.71 | yes |
| whole | whole | −418.1482 | −402.0316 | −0.815 | O–H 0.97, O–H 0.97 | H–Ga 2.67, O–Ba 2.80 | 1.34 | 0.25 | yes |
| whole | whole | −418.1481 | −402.0316 | −0.815 | O–H 0.97, O–H 0.97 | H–Ga 2.64, O–Ba 2.80 | 1.29 | 0.27 | yes |
| whole | whole | −418.1471 | −402.0316 | −0.814 | O–H 0.97, O–H 0.98 | H–Ga 2.67, O–Ba 2.80 | 1.36 | 0.24 | yes |
| whole | whole | −418.1129 | −402.0316 | −0.779 | O–H 0.97, O–H 0.97 | H–Ga 2.65, O–Ba 2.81 | 1.37 | 0.68 | yes |
| whole | whole | −418.1095 | −402.0316 | −0.776 | O–H 0.96, O–H 1.00 | H–Ga 2.36, O–Ba 2.95 | 1.83 | 0.23 | yes |
| whole | whole | −418.1035 | −402.0316 | −0.770 | O–H 0.96, O–H 1.01 | H–Ga 2.41, O–Ba 2.96 | 2.19 | 0.12 | yes |
| whole | whole | −418.1035 | −402.0316 | −0.770 | O–H 0.96, O–H 1.01 | H–Ga 2.43, O–Ba 2.96 | 2.20 | 0.15 | yes |
| whole | whole | −418.1029 | −402.0316 | −0.769 | O–H 0.96, O–H 1.01 | H–Ga 2.41, O–Ba 2.95 | 2.20 | 0.13 | yes |
| whole | whole | −418.1026 | −402.0316 | −0.769 | O–H 0.96, O–H 1.01 | H–Ga 2.38, O–Ba 2.94 | 2.17 | 0.12 | yes |
| whole | whole | −418.1017 | −402.0316 | −0.768 | O–H 0.96, O–H 1.01 | H–Ga 2.40, O–Ba 2.94 | 2.19 | 0.12 | yes |
| whole | whole | −418.1013 | −402.0316 | −0.768 | O–H 0.96, O–H 1.01 | H–Ga 2.36, O–Ba 2.94 | 2.16 | 0.14 | yes |
| whole | whole | −418.0870 | −402.0316 | −0.753 | O–H 0.96, O–H 0.98 | H–Ga 2.49, O–Ba 2.78 | 1.70 | 0.29 | yes |
| whole | whole | −418.0829 | −402.0316 | −0.749 | O–H 0.96, O–H 0.98 | H–Ga 2.50, O–Ba 2.78 | 1.71 | 0.31 | yes |
| whole | whole | −418.0632 | −402.0316 | −0.730 | O–H 0.96, O–H 0.98 | H–Ga 2.49, O–Ba 2.78 | 1.84 | 0.30 | yes |
| split | split | −416.8867 | −402.0316 | 0.447 | O–H 0.96 | H–Ga 1.74, O–Ga 2.03 | 0.57 | 1.24 | yes |

### CO₂

| Started | Ended | Energy (eV) | E_slab (eV) | Adsorption energy (eV) | Its bonds (Å) | Closest contacts (Å) | Height (Å) | Face's largest move (Å) | Counts |
| --- | --- | --- | --- | --- | --- | --- | --- | --- | --- |
| whole | whole | −428.1736 | −402.0316 | −1.385 | C–O 1.21, C–O 1.32 | C–Ga 2.08, O–Ba 2.59 | 1.69 | 0.17 | yes |
| whole | whole | −427.2574 | −402.0316 | −0.469 | C–O 1.15, C–O 1.17 | O–Ba 2.99, C–Ga 3.89 | 2.40 | 0.12 | yes |
| whole | whole | −427.2572 | −402.0316 | −0.469 | C–O 1.15, C–O 1.17 | O–Ba 2.93, C–Ga 3.81 | 2.48 | 0.18 | yes |
| whole | whole | −427.2562 | −402.0316 | −0.468 | C–O 1.16, C–O 1.17 | O–Ba 3.02, C–Ga 3.89 | 2.45 | 0.11 | yes |
| whole | whole | −427.2442 | −402.0316 | −0.456 | C–O 1.16, C–O 1.17 | O–Ba 2.91, C–Ba 3.92 | 3.00 | 0.13 | yes |
| whole | whole | −427.2380 | −402.0316 | −0.449 | C–O 1.16, C–O 1.17 | O–Ba 2.88, C–Ba 3.89 | 2.83 | 0.10 | yes |
| whole | whole | −427.2276 | −402.0316 | −0.439 | C–O 1.16, C–O 1.16 | O–Ba 3.96, C–Ga 4.06 | 2.82 | 0.09 | yes |
| whole | whole | −427.2261 | −402.0316 | −0.438 | C–O 1.16, C–O 1.16 | O–Ba 3.98, C–Ga 4.03 | 2.82 | 0.10 | yes |
| whole | whole | −427.2194 | −402.0316 | −0.431 | C–O 1.16, C–O 1.17 | O–Ba 2.92, C–Ba 3.68 | 2.95 | 0.08 | yes |
| whole | whole | −427.1733 | −402.0316 | −0.385 | C–O 1.16, C–O 1.17 | O–Ba 3.05, C–Ga 3.46 | 2.44 | 0.69 | yes, though still falling |
| whole | whole | −427.1563 | −402.0316 | −0.368 | C–O 1.16, C–O 1.17 | O–Ba 2.94, C–Ga 3.55 | 2.96 | 0.16 | yes |
| whole | whole | −427.0996 | −402.0316 | −0.311 | C–O 1.16, C–O 1.17 | O–Ba 3.01, C–Ba 3.72 | 3.17 | 0.07 | yes |
| whole | whole | −427.0542 | −402.0316 | −0.266 | C–O 1.16, C–O 1.17 | O–Ba 3.04, C–Ba 3.96 | 3.87 | 0.10 | yes |
| whole | whole | −427.0208 | −402.0316 | −0.232 | C–O 1.16, C–O 1.16 | C–Ga 3.71, O–Ga 3.78 | 2.95 | 0.08 | yes |

### CO

| Started | Ended | Energy (eV) | E_slab (eV) | Adsorption energy (eV) | Its bonds (Å) | Closest contacts (Å) | Height (Å) | Face's largest move (Å) | Counts |
| --- | --- | --- | --- | --- | --- | --- | --- | --- | --- |
| whole | whole | −418.5654 | −402.0316 | −0.494 | O–C 1.17 | C–Ga 2.53, O–Ba 3.01 | 1.72 | 0.12 | yes |
| whole | whole | −418.5301 | −402.0316 | −0.459 | O–C 1.16 | C–Ba 2.91, O–Ba 3.12 | 2.36 | 0.07 | yes |
| whole | whole | −418.5267 | −402.0316 | −0.456 | O–C 1.16 | C–Ba 2.90, O–Ba 3.11 | 2.35 | 0.08 | yes |
| whole | whole | −418.5266 | −402.0316 | −0.456 | O–C 1.16 | C–Ba 2.89, O–Ba 3.06 | 2.09 | 0.28 | yes |
| whole | whole | −418.5242 | −402.0316 | −0.453 | O–C 1.16 | C–Ba 2.91, O–Ba 3.13 | 2.33 | 0.11 | yes |
| whole | whole | −418.5240 | −402.0316 | −0.453 | O–C 1.16 | C–Ba 2.89, O–Ba 3.07 | 2.23 | 0.15 | yes |
| whole | whole | −418.4282 | −402.0316 | −0.357 | O–C 1.14 | C–Ba 3.02, O–Ga 3.71 | 2.36 | 0.09 | yes |
| whole | whole | −418.4277 | −402.0316 | −0.357 | O–C 1.13 | C–Ba 3.02, O–Ga 3.77 | 2.38 | 0.08 | yes |
| whole | whole | −418.4138 | −402.0316 | −0.343 | O–C 1.14 | C–Ba 2.95, O–Ga 3.60 | 2.10 | 0.13 | yes |
| whole | whole | −418.4125 | −402.0316 | −0.341 | O–C 1.14 | C–Ba 2.96, O–Ga 3.60 | 2.06 | 0.13 | yes |
| whole | whole | −418.2254 | −402.0316 | −0.154 | O–C 1.13 | O–Ba 3.13, C–Ga 3.94 | 2.31 | 0.14 | yes |
| whole | whole | −418.2226 | −402.0316 | −0.152 | O–C 1.14 | O–Ba 2.99, C–Ga 3.67 | 2.31 | 0.17 | yes |
| whole | whole | −418.1400 | −402.0316 | −0.069 | O–C 1.14 | O–Ba 3.12, C–Ba 3.43 | 2.93 | 0.07 | yes |
| whole | whole | −418.1220 | −402.0316 | −0.051 | O–C 1.13 | C–Ga 3.91, O–Ga 4.24 | 3.01 | 0.07 | yes |

### NH₃

| Started | Ended | Energy (eV) | E_slab (eV) | Adsorption energy (eV) | Its bonds (Å) | Closest contacts (Å) | Height (Å) | Face's largest move (Å) | Counts |
| --- | --- | --- | --- | --- | --- | --- | --- | --- | --- |
| whole | whole | −423.5426 | −402.0316 | −0.734 | N–H 1.01, N–H 1.02, N–H 1.02 | H–Ga 2.94, N–Ba 2.94 | 2.07 | 0.22 | yes |
| whole | whole | −423.5411 | −402.0316 | −0.733 | N–H 1.01, N–H 1.02, N–H 1.02 | H–Ga 2.88, N–Ba 2.95 | 2.01 | 0.23 | yes |
| whole | whole | −423.5354 | −402.0316 | −0.727 | N–H 1.01, N–H 1.02, N–H 1.02 | H–Ga 2.89, N–Ba 2.94 | 2.00 | 0.24 | yes |
| whole | whole | −423.5329 | −402.0316 | −0.725 | N–H 1.02, N–H 1.02, N–H 1.02 | H–Ga 2.83, N–Ba 2.94 | 1.94 | 0.24 | yes |
| whole | whole | −423.5294 | −402.0316 | −0.721 | N–H 1.02, N–H 1.02, N–H 1.02 | H–Ga 2.85, N–Ba 2.94 | 1.90 | 0.25 | yes |
| whole | whole | −423.5180 | −402.0316 | −0.710 | N–H 1.01, N–H 1.02, N–H 1.02 | N–Ba 2.94, H–Ga 3.04 | 2.14 | 0.66 | yes |
| whole | whole | −423.5078 | −402.0316 | −0.699 | N–H 1.02, N–H 1.02, N–H 1.02 | N–Ba 2.95, H–Ga 3.04 | 1.95 | 0.69 | yes |
| whole | whole | −423.4547 | −402.0316 | −0.646 | N–H 1.01, N–H 1.02, N–H 1.02 | N–Ba 2.90, H–Ba 3.21 | 2.87 | 0.10 | yes |
| whole | whole | −423.4501 | −402.0316 | −0.642 | N–H 1.01, N–H 1.01, N–H 1.02 | N–Ba 2.90, H–Ga 3.13 | 2.93 | 0.08 | yes |
| whole | whole | −423.4381 | −402.0316 | −0.630 | N–H 1.01, N–H 1.01, N–H 1.02 | N–Ba 2.94, H–Ba 3.19 | 3.02 | 0.12 | yes |
| whole | whole | −423.4200 | −402.0316 | −0.612 | N–H 1.01, N–H 1.01, N–H 1.02 | N–Ba 2.95, H–Ba 3.39 | 3.08 | 0.13 | yes |
| whole | whole | −423.3987 | −402.0316 | −0.590 | N–H 1.01, N–H 1.01, N–H 1.02 | N–Ba 2.95, H–Ba 3.37 | 3.16 | 0.55 | yes |
| whole | whole | −422.9955 | −402.0316 | −0.187 | N–H 1.01, N–H 1.01, N–H 1.02 | H–Ga 2.94, N–Ba 3.36 | 2.55 | 0.11 | yes |
| whole | whole | −422.9117 | −402.0316 | −0.103 | N–H 1.01, N–H 1.01, N–H 1.01 | H–Ga 3.29, N–Ga 3.80 | 3.21 | 0.06 | yes |

For the most strongly bound try, H₂O, split, E = −419.3400 − (−402.0316) − (−15.3019) = −2.007 eV. The whole search took 6 minutes on a machine with 60 CPU cores.

## Result

| Molecule | PET-MAD (eV) | Closest contacts (Å) |
| --- | --- | --- |
| H₂O, split | −2.01 | H–Ga 1.69, O–Ga 2.06 |
| CO₂ | −1.39 | C–Ga 2.08, O–Ba 2.59 |
| H₂O | −0.81 | H–Ga 2.67, O–Ba 2.80 |
| NH₃ | −0.73 | H–Ga 2.94, N–Ba 2.94 |
| CO | −0.49 | C–Ga 2.53, O–Ba 3.01 |

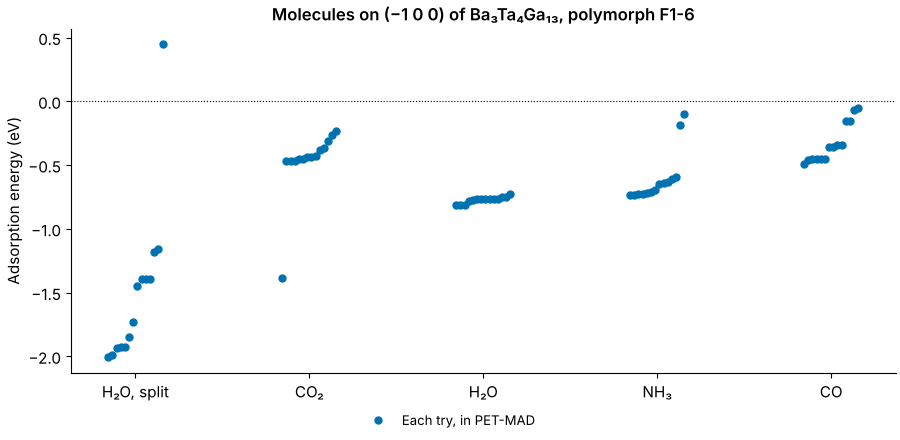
The adsorption energy at the end of each try that counts. Below zero the molecule is bound.

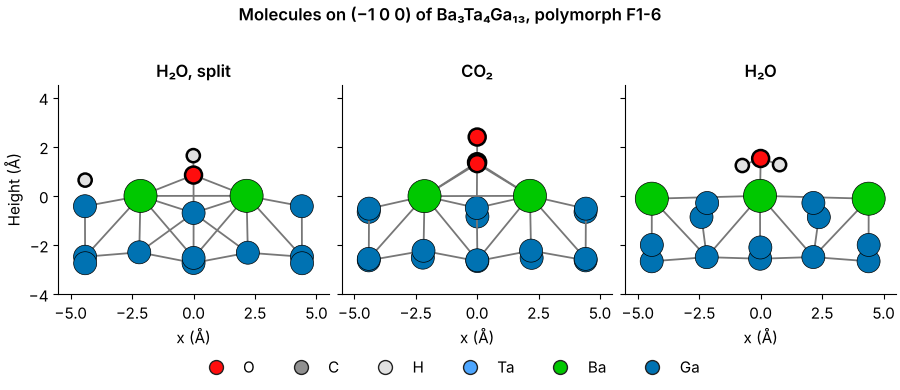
The geometries of the most strongly bound molecules in PET-MAD, seen along y, with a slice of the slab 7.2 Å deep. The molecule's atoms have heavy outlines and are drawn in front, and heights are from the face's outermost atom, which can lie outside the slice.

## Limits

These are static energies at 0 K for one molecule in each cell, with no zero-point energy or entropy. No barrier to splitting was calculated, and a search from random starts can miss the lowest site. Molecules with a spin, such as O₂, were left out, as PET-MAD has none. Spin–orbit coupling is left out, though it is strong in Ta. No try has a value in DFT, so these have no error bar.

## Warnings and later runs

These are from the report's output for this calculation, and apply here too.

PET-MAD usually overbinds CO₂. On other faces, DFT bound it more weakly in 95% of 257 checks, by a median of 0.15 eV, or 28%.
